# The electronic properties of each polymorph of Ag4B2OF8

The nominal charges in Ag4B2OF8 are Ag +1, B +3, O -2 and F -1. A search with a learned interatomic potential found its low states, of which a few were chosen to stand for the rest. The states were relaxed in DFT (VASP 6.6.1, r²SCAN+rVV10, PAW, a cutoff of 600 eV, no spin-orbit coupling and no U), keeping their symmetry. They were picked by the potential's energies, as the lowest states of the close polymorphs and of some unlike ones, so some low states are left out. The relaxations used a coarser k-mesh than the final energies and bands. A structure is given by its space group, its conventional cell in Å and degrees, and one atom of each site, with its Wyckoff position and fractional coordinates. Wave vectors and meshes refer to the primitive cell that was calculated, which isn't always the one printed. An atom's neighbours are those within 1.2 times the distance of its nearest, with each distance scaled by the two atoms' covalent radii, and any within the sum of those radii.

The states, with their space group (at a looser tolerance than in the listed structures), their energy in meV per atom above the lowest in DFT and in the learned potential, their volume in Å³/atom, and their r²SCAN+rVV10 gap in eV:
S1 (an ordered state), P21/m: 0.0, 0.0, 12.48, 1.50 (4.46 in the hybrid)
S2 (an ordered state), P21: +2.0, +0.1, 12.58, 1.53 (4.51 in the hybrid)
S3 (an ordered state), P21/m: +2.7, +0.8, 12.61, 1.54 (4.53 in the hybrid)
S38 (an ordered state), P1: +3.9, +5.9, 12.24, 1.38 (4.75 in the hybrid)
S34 (an ordered state of polymorph S38), P1: +4.0, +5.8, 12.24, 1.39 (4.76 in the hybrid)
S5 (an ordered state), P1: +4.4, +2.1, 12.63, 1.53 (4.50 in the hybrid)
S4 (an ordered state), P21/m: +4.5, +1.6, 12.62, 1.56 (4.62 in the hybrid)
S6 (an ordered state), Cm: +4.9, +2.3, 12.64, 1.49 (4.53 in the hybrid)
S7 (an ordered state), P-1: +5.3, +2.3, 12.76, 1.54 (4.51 in the hybrid)
S8 (an ordered state), Cm: +6.0, +3.1, 12.60, 1.52 (4.55 in the hybrid)
S15 (an ordered state), P21/m: +9.8, +4.3, 12.82, 1.59 (4.64 in the hybrid)
S77 (an ordered state), Cc: +10.6, +8.9, 12.77, 1.78 (4.88 in the hybrid)
S102 (an ordered state), C2/m: +13.4, +10.1, 12.82, 1.19 (4.57 in the hybrid)
S476 (an ordered state), C2/c: +14.0, +19.7, 12.22, 1.76 (5.15 in the hybrid)
S189 (an ordered state), P213: +21.8, +13.4, 12.86, 1.93 (5.16 in the hybrid)
The hybrid's share of exact exchange is 1/ε∞. For S77, S102, S476, S34, S38, S189, S2, S3, S4, S15, S7, S5, S6 and S8 it was taken from another low structure's ε∞. Any other ordering takes its framework's.

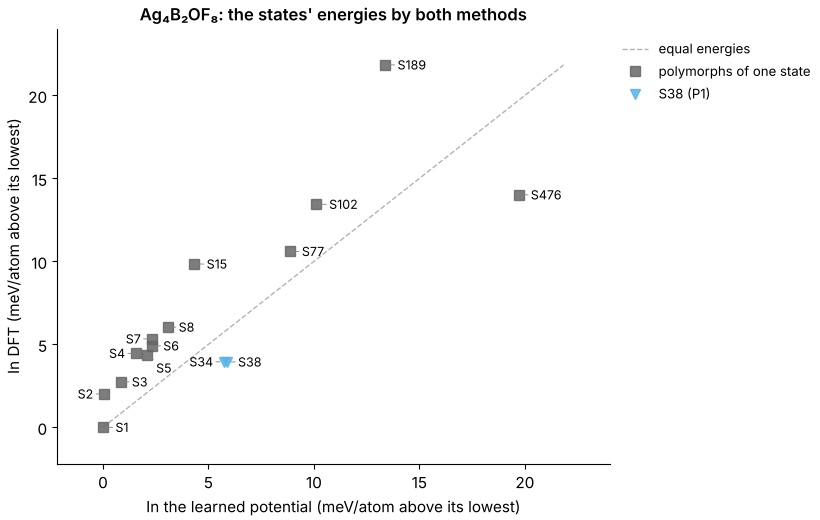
The static energies of the 15 states relaxed in r²SCAN+rVV10 against the learned potential's, by polymorph. Both put S1 lowest. After a common shift the two differ by 3.2 meV/atom, as a root mean square.

## Each polymorph's properties

The polymorphs' properties are for static structures, with no thermal expansion and no shift of the gap by vibrations.

Polymorph S1, which is taken as one ordered structure:
volume: 12.48 Å³/atom
r²SCAN+rVV10 gap: 1.503 eV
r²SCAN+rVV10 direct gap: 1.523 eV
gap in the hybrid: 4.458 eV
mean inverse hole mass: 0.44 per electron mass
mean inverse electron mass: 1.46 per electron mass
framework's ε∞: 2.95

Polymorph S2, which is taken as one ordered structure:
volume: 12.58 Å³/atom
r²SCAN+rVV10 gap: 1.528 eV
r²SCAN+rVV10 direct gap: 1.530 eV
gap in the hybrid: 4.506 eV
mean inverse hole mass: 0.42 per electron mass
mean inverse electron mass: 1.47 per electron mass

Polymorph S3, which is taken as one ordered structure:
volume: 12.61 Å³/atom
r²SCAN+rVV10 gap: 1.538 eV
r²SCAN+rVV10 direct gap: 1.538 eV
gap in the hybrid: 4.526 eV
mean inverse hole mass: 0.41 per electron mass
mean inverse electron mass: 1.45 per electron mass

Polymorph S38, which is taken as one ordered structure:
volume: 12.24 Å³/atom
r²SCAN+rVV10 gap: 1.379 eV
r²SCAN+rVV10 direct gap: 1.381 eV
gap in the hybrid: 4.748 eV
mean inverse hole mass: 0.38 per electron mass
mean inverse electron mass: 1.74 per electron mass

Polymorph S5, which is taken as one ordered structure:
volume: 12.63 Å³/atom
r²SCAN+rVV10 gap: 1.530 eV
r²SCAN+rVV10 direct gap: 1.530 eV
gap in the hybrid: 4.500 eV
mean inverse hole mass: 0.41 per electron mass
mean inverse electron mass: 1.41 per electron mass

Polymorph S4, which is taken as one ordered structure:
volume: 12.62 Å³/atom
r²SCAN+rVV10 gap: 1.560 eV
r²SCAN+rVV10 direct gap: 1.561 eV
gap in the hybrid: 4.624 eV
mean inverse hole mass: 0.43 per electron mass
mean inverse electron mass: 1.51 per electron mass

Polymorph S6, which is taken as one ordered structure:
volume: 12.64 Å³/atom
r²SCAN+rVV10 gap: 1.486 eV
r²SCAN+rVV10 direct gap: 1.486 eV
gap in the hybrid: 4.530 eV
mean inverse hole mass: 0.43 per electron mass
mean inverse electron mass: 1.46 per electron mass

Polymorph S7, which is taken as one ordered structure:
volume: 12.76 Å³/atom
r²SCAN+rVV10 gap: 1.535 eV
r²SCAN+rVV10 direct gap: 1.535 eV
gap in the hybrid: 4.505 eV
mean inverse hole mass: 0.42 per electron mass
mean inverse electron mass: 1.38 per electron mass

Polymorph S8, which is taken as one ordered structure:
volume: 12.60 Å³/atom
r²SCAN+rVV10 gap: 1.520 eV
r²SCAN+rVV10 direct gap: 1.520 eV
gap in the hybrid: 4.549 eV
mean inverse hole mass: 0.38 per electron mass
mean inverse electron mass: 1.41 per electron mass

Polymorph S15, which is taken as one ordered structure:
volume: 12.82 Å³/atom
r²SCAN+rVV10 gap: 1.593 eV
r²SCAN+rVV10 direct gap: 1.594 eV
gap in the hybrid: 4.637 eV
mean inverse hole mass: 0.43 per electron mass
mean inverse electron mass: 1.44 per electron mass

Polymorph S77, which is taken as one ordered structure:
volume: 12.77 Å³/atom
r²SCAN+rVV10 gap: 1.782 eV
r²SCAN+rVV10 direct gap: 1.788 eV
gap in the hybrid: 4.885 eV
mean inverse hole mass: 0.20 per electron mass
mean inverse electron mass: 1.46 per electron mass

Polymorph S102, which is taken as one ordered structure:
volume: 12.82 Å³/atom
r²SCAN+rVV10 gap: 1.192 eV
r²SCAN+rVV10 direct gap: 1.192 eV
gap in the hybrid: 4.567 eV
mean inverse hole mass: 0.64 per electron mass
mean inverse electron mass: 1.66 per electron mass

Polymorph S476, which is taken as one ordered structure:
volume: 12.22 Å³/atom
r²SCAN+rVV10 gap: 1.761 eV
r²SCAN+rVV10 direct gap: 1.761 eV
gap in the hybrid: 5.151 eV
mean inverse hole mass: 0.21 per electron mass
mean inverse electron mass: 1.80 per electron mass

Polymorph S189, which is taken as one ordered structure:
volume: 12.86 Å³/atom
r²SCAN+rVV10 gap: 1.927 eV
r²SCAN+rVV10 direct gap: 1.950 eV
gap in the hybrid: 5.157 eV
mean inverse hole mass: 0.15 per electron mass
mean inverse electron mass: 1.53 per electron mass

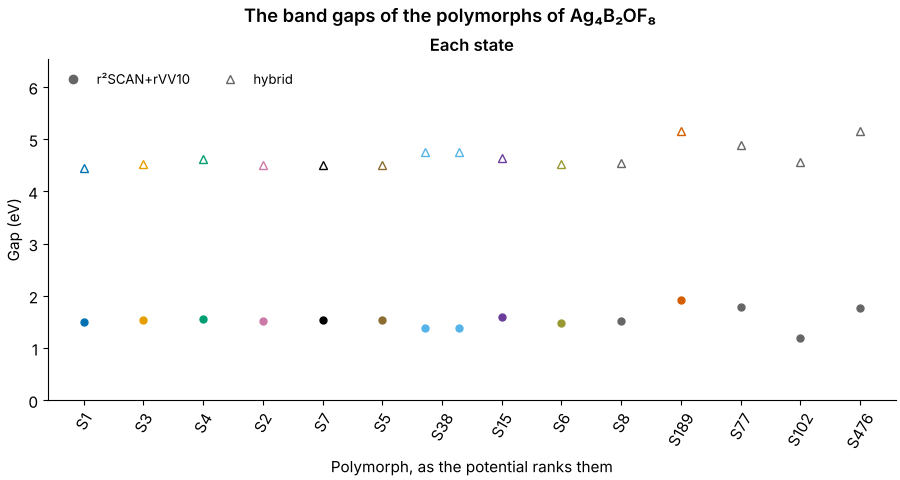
The gaps of each polymorph's states that have DFT, with the hybrid's as triangles; in r²SCAN+rVV10 S1 has 1.50 eV.

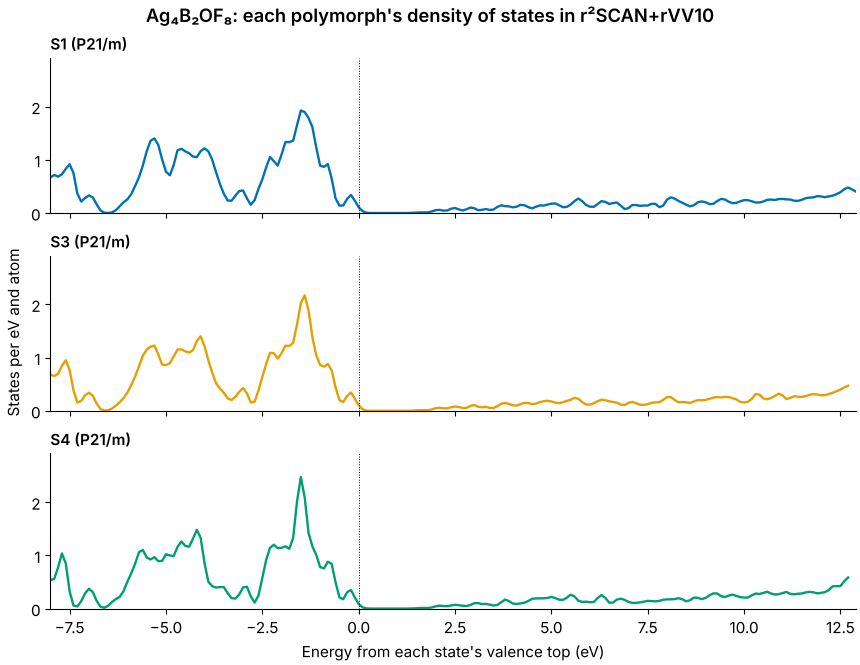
The density of states of S1, S3 and S4, the lowest 3 polymorphs in the potential at 300 K that have DFT. Each state's valence top is put at 0, and each is smeared by 0.1 eV.
